# Isotope shifts of the vibrations: MoXeO3, polymorph S227

The nominal charges in MoXeO3 are Mo +4, Xe +2 and O -2.

The modes are from r²SCAN+rVV10, in our DFT code.

Changing an isotope changes the masses and leaves the force constants alone, so the shifts show which atoms each line belongs to. The dynamical matrix was built again from the force constants that were calculated for the vibrations at Γ, with each of the elements below in turn given another mass, and modes were paired by the overlap of their eigenvectors. A star marks a pair whose squared overlap is under 0.7, where the new mass mixes neighbouring modes and the shift means little. The masses are physical constants.

| Element | Usual mass (amu) | Substituted mass (amu) |
| --- | --- | --- |
| O | 15.999 | 17.999 |
| Mo | 95.950 | 99.907 |

| cm⁻¹ | Symmetry | O's share (%), and shift with ¹⁸O (cm⁻¹) | Mo's share (%), and shift with ¹⁰⁰Mo (cm⁻¹) |
| --- | --- | --- | --- |
| 14.6 | Bu | 3, -0.03 | 7, -0.02 |
| 16.3 | Ag | 0, 0.00 | 0, 0.00 |
| 16.9 | Au | 16, -0.16 | 29, -0.10 |
| 17.9 | Ag | 0, 0.00 | 0, 0.00 |
| 19.4 | Bu | 1, -0.01 | 1, 0.00 |
| 23.0 | Bu | 13, -0.18 | 24, -0.11 |
| 25.4 | Au | 10, -0.17 | 2, -0.01 |
| 27.2 | Bg | 8, -0.15 | 1, -0.01 |
| 28.0 | Bg | 2, -0.03 | 0, 0.00 |
| 30.7 | Ag | 0, 0.00 | 0, 0.00 |
| 33.9 | Bu | 10, -0.22 | 21, -0.15 |
| 35.9 | Bg | 37, -0.83 | 7, -0.05 |
| 36.0 | Ag | 0, 0.00 | 0, 0.00 |
| 39.2 | Au | 8, -0.21 | 1, -0.01 |
| 41.4 | Bg | 53, -1.30 | 26, -0.22 |
| 45.1 | Ag | 1, -0.02 | 1, -0.01 |
| 45.3 | Au | 9, -0.28 | 1, -0.01 |
| 46.5 | Bu | 1, -0.04 | 2, -0.02 |
| 48.9 | Ag | 0, 0.00 | 0, 0.00 |
| 53.7 | Bu | 38, -1.89 | 11, -0.11 |
| 53.9 | Au | 69, -2.02 | 4, -0.04 |
| 55.2 | Bg | 35, -1.27 | 5, -0.05 |
| 55.7 | Bu | 53, -0.98 | 11, -0.12 |
| 56.6 | Ag | 32, -1.11 | 66, -0.76 |
| 59.0 | Bg | 24, -0.59 | 3, -0.04 |
| 69.2 | Bg | 1, -0.06 | 2, -0.04 |
| 69.7 | Au | 0, 0.00 | 0, 0.00 |
| 71.3 | Au | 0, 0.00 | 0, 0.00 |
| 71.5 | Bg | 0, 0.05 | 1, -0.01 |
| 73.7 | Bg | 58, -2.55 | 40, -0.60 |
| 78.1 | Ag | 29, -1.38 | 71, -1.12 |
| 85.5 | Bg | 30, -1.54 | 65, -1.12 |
| 93.5 | Ag | 56, -3.23 | 44, -0.85 |
| 99.4 | Bu | 70, -4.17 | 30, -0.63 |
| 102.0 | Ag | 45, -2.73 | 54, -1.11 |
| 118.0 | Au | 75, -5.20 | 24, -0.60 |
| 120.4 | Ag | 58, -3.97 | 42, -1.00 |
| 124.4 | Bg | 86, -6.23 | 14, -0.35 |
| 126.9 | Bu | 41, -3.16 | 59, -1.52 |
| 129.1 | Bu | 39, -2.85 | 61, -1.55 |
| 133.2 | Au | 30, -2.65 | 70, -1.89 |
| 139.9 | Au | 83, -6.50 | 17, -0.49 |
| 157.3 | Ag | 95, -8.68 | 5, -0.17 |
| 163.1 | Ag | 44, -4.18 | 56, -1.82 |
| 170.9 | Bg | 35, -3.54 | 65, -2.23 |
| 180.4 | Bg | 44, -4.89 | 56, -2.04 |
| 184.0 | Au | 36, -4.11 | 64, -2.40 |
| 186.9 | Bu | 42, -4.74 | 58, -2.19 |
| 203.8 | Au | 77, -9.35 | 23, -1.02 |
| 206.6 | Bu | 90, -10.68 | 10, -0.40 |
| 209.5 | Bg | 84, -10.00 | 16, -0.66 |
| 218.0 | Au | 53, -6.39 | 47, -1.98 |
| 223.7 | Ag | 92, -11.78 | 8, -0.37 |
| 226.1 | Bu | 93, -12.02 | 7, -0.33 |
| 231.1 | Bg | 65, -8.92 | 35, -1.64 |
| 242.7 | Au | 64, -9.40 | 36, -1.81 |
| 242.7 | Ag | 82, -11.50 | 18, -0.91 |
| 251.4 | Au | 61, -8.88 | 39, -1.96 |
| 258.3 | Ag | 86, -12.91 | 14, -0.73 |
| 260.3 | Bu | 88, -13.07 | 12, -0.65 |
| 261.7 | Bg | 44, -6.84 | 56, -2.99 |
| 275.7 | Ag | 74, -11.89 | 26, -1.43 |
| 275.7 | Bu | 83, -13.22 | 17, -0.97 |
| 280.4 | Au | 88, -14.08 | 12, -0.65 |
| 286.5 | Bg | 87, -14.31 | 13, -0.79 |
| 288.4 | Ag | 91, -14.98 | 9, -0.52 |
| 292.9 | Au | 89, -14.84 | 11, -0.67 |
| 297.1 | Bg | 88, -14.93 | 12, -0.71 |
| 300.8 | Au | 79, -13.58 | 21, -1.24 |
| 315.7 | Bg | 92, -16.57 | 8, -0.51 |
| 316.1 | Ag | 92, -16.63 | 8, -0.50 |
| 317.3 | Au | 96, -17.35 | 4, -0.24 |
| 318.4 | Bu | 96, -17.57 | 4, -0.26 |
| 333.2 | Ag | 79, -15.07 | 21, -1.38 |
| 345.4 | Bu | 85, -17.24 | 15, -1.16 |
| 349.9 | Bu | 80, -15.82 | 20, -1.36 |
| 352.5 | Au | 92, -18.56 | 8, -0.56 |
| 361.9 | Ag | 83, -17.16 | 17, -1.25 |
| 364.0 | Bg | 88, -18.36 | 12, -0.92 |
| 369.8 | Bg | 94, -19.79 | 6, -0.45 |
| 370.2 | Bu | 81, -17.17 | 19, -1.40 |
| 370.7 | Ag | 83, -17.43 | 17, -1.26 |
| 376.7 | Bu | 79, -16.92 | 21, -1.55 |
| 385.4 | Bg | 86, -18.85 | 14, -1.09 |
| 388.5 | Au | 83, -18.41 | 17, -1.30 |
| 403.5 | Bu | 53, -12.08 | 47, -3.73 |
| 404.2 | Ag | 54, -12.45 | 46, -3.72 |
| 406.4 | Au | 88, -20.68 | 12, -1.04 |
| 408.9 | Bg | 86, -19.95 | 14, -1.19 |
| 420.8 | Bu | 95, -22.37 | 5, -0.40 |
| 421.3 | Ag | 97, -22.81 | 3, -0.26 |
| 427.5 | Au | 57, -13.31 | 43, -3.54 |
| 429.6 | Bg | 53, -12.57 | 47, -3.92 |
| 656.6 | Ag | 83, -30.76 | 17, -2.21 |
| 657.4 | Bu | 83, -30.75 | 17, -2.23 |
| 666.8 | Au | 84, -31.53 | 16, -2.14 |
| 668.1 | Bg | 83, -31.41 | 17, -2.19 |
| 762.9 | Ag | 88, -38.16 | 12, -1.84 |
| 777.1 | Bu | 89, -39.40 | 11, -1.70 |
| 794.8 | Au | 83, -37.38 | 17, -2.73 |
| 810.0 | Bg | 83, -38.13 | 17, -2.78 |
| 853.8 | Ag | 85, -41.33 | 15, -2.59 |
| 856.6 | Bu | 89, -43.27 | 11, -1.92 |
| 866.9 | Ag | 87, -43.05 | 13, -2.15 |
| 892.2 | Au | 83, -42.19 | 17, -3.00 |
| 898.1 | Bg | 85, -43.29 | 15, -2.76 |
| 939.1 | Bu | 91, -49.57 | 9, -1.67 |
| 953.7 | Au | 86, -46.89 | 14, -2.62 |
| 956.1 | Bg | 85, -46.58 | 15, -2.75 |
| 971.3 | Ag | 97, -53.71 | 3, -0.68 |
| 972.7 | Bu | 91, -50.15 | 9, -1.58 |
| 1026.4 | Au | 88, -51.78 | 12, -2.34 |
| 1027.7 | Bg | 92, -54.28 | 8, -1.62 |
| 1031.7 | Bu | 88, -51.45 | 12, -2.51 |
| 1033.8 | Bg | 92, -53.62 | 8, -1.64 |
| 1034.9 | Ag | 88, -51.47 | 12, -2.52 |
| 1037.6 | Au | 96, -56.37 | 4, -0.89 |

For a small change of mass, or a mode that the element dominates, and unless the mode mixes with a near one of its own symmetry, a shift is close to ω[√(1 − s(1 − m/m′)) − 1], where m and m′ are the two masses and s is the element's share of the kinetic energy. That is exact for a diatomic molecule, and for any mode to first order in the change of mass. For the mode at 1038 cm⁻¹ (Au) with ¹⁸O that is 1037.6 × [√(1 − 0.956 × 0.1111) − 1] = -56.64 cm⁻¹, against -56.37 from the whole matrix. The shifts are harmonic, and leave out the change of volume and the disorder of a mixture of isotopes.

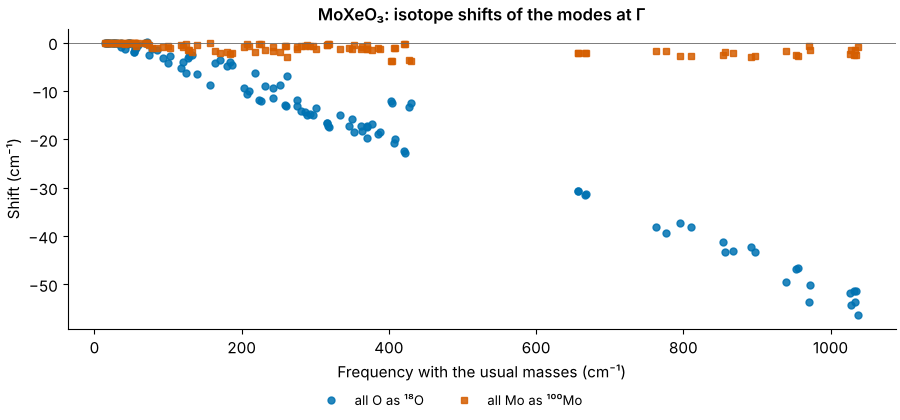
How far each real mode at Γ of polymorph S227 of MoXeO3 moves when all atoms of one element are given another isotope's mass.
